# Phonon polaritons: Rb3SrCaCdCl9, polymorph F4

The nominal charges in Rb3SrCaCdCl9 are Rb +1, Sr +2, Ca +2, Cd +2 and Cl -1.

## Ordering F4-294 (P1)

It stands for 46% of the polymorph at 300 K. Its modes are its own, so what follows isn't averaged with other orderings.

The modes are from r²SCAN+rVV10, and the response to a field from r²SCAN, in our DFT code.

Light and a polar vibration of the same frequency mix into a phonon polariton. Its wave vector is k = 2πν√ε(ν), where ε(ν) is ε∞ plus each mode's S/(ν₀² − ν²). The strengths S follow from the Born charges and the modes, and are printed in the log of the infrared spectrum.

With ε∞ of 2.645, 2.676 and 2.655 along x, y and z, and without damping, these give the following. A dash marks a negative permittivity, at which no wave travels. Only the diagonal is used, which is approximate in a crystal of this low symmetry.

| cm⁻¹ | ε xx | ε yy | ε zz | k/2π along x, y, z's fields (cm⁻¹) |
| --- | --- | --- | --- | --- |
| 5.4 | 13.90 | 6.69 | 12.94 | 20 14 19 |
| 10.4 | 14.96 | 6.71 | 12.86 | 40 27 37 |
| 15.4 | 29.52 | 6.76 | 18.60 | 84 40 66 |
| 20.4 | 6.03 | 6.83 | 12.92 | 50 53 73 |
| 25.4 | 7.43 | 7.04 | 5.26 | 69 67 58 |
| 30.4 | 3.23 | 6.93 | -12.10 | 55 80 – |
| 35.4 | 42.55 | 8.17 | 47.88 | 231 101 245 |
| 40.4 | 221.93 | 7.34 | 8.45 | 602 109 117 |
| 45.4 | 14.28 | 7.58 | -2.69 | 172 125 – |
| 50.4 | 18.10 | 7.55 | 16.89 | 214 139 207 |
| 55.4 | -7.33 | 7.93 | -24.37 | – 156 – |
| 60.4 | 18.11 | 17.62 | 1.85 | 257 254 82 |
| 65.4 | 1.91 | 8.09 | 3.19 | 90 186 117 |
| 70.4 | -12.45 | 6.44 | -28.18 | – 179 – |
| 75.4 | 0.16 | 8.63 | 10.01 | 31 222 239 |
| 80.4 | -1.99 | 10.74 | -49.89 | – 264 – |
| 85.4 | 3.00 | 11.40 | 4.43 | 148 288 180 |
| 90.4 | 1.61 | 13.43 | 1.63 | 115 331 116 |
| 95.4 | -27.96 | -51.15 | -186.44 | – – – |
| 100.4 | -61.37 | 37.38 | 52.90 | – 614 730 |
| 105.4 | 15.84 | -16.98 | -12.50 | 420 – – |
| 110.4 | -6.20 | 13.23 | -0.33 | – 402 – |
| 115.4 | -4.77 | -1011.80 | -9.96 | – – – |
| 120.4 | -3.37 | -12.67 | 0.87 | – – 112 |
| 125.4 | -0.95 | 99.87 | 0.05 | – 1253 29 |
| 130.4 | -0.18 | -1.34 | 1.52 | – – 161 |
| 135.4 | 1.65 | 0.31 | 1.18 | 174 76 147 |
| 140.4 | 3.58 | -2.30 | 1.76 | 266 – 186 |
| 145.4 | -3.92 | -0.82 | 2.15 | – – 213 |
| 150.4 | 0.87 | -0.11 | 2.65 | 140 – 245 |
| 155.4 | 1.64 | 0.69 | 3.47 | 199 129 290 |
| 160.4 | 2.22 | 1.19 | 6.69 | 239 175 415 |
| 165.4 | 14.04 | 1.48 | 224.40 | 620 201 2478 |
| 170.4 | 1.11 | 1.92 | -1.25 | 180 236 – |
| 175.4 | 2.86 | 2.29 | 2.11 | 296 265 255 |
| 180.4 | 3.18 | 2.51 | 2.53 | 322 286 287 |
| 185.4 | 3.40 | 2.74 | 3.53 | 342 307 348 |
| 190.4 | 4.52 | 3.10 | 3.07 | 405 335 334 |
| 195.4 | 3.35 | 3.15 | 3.35 | 358 347 358 |
| 200.4 | 4.07 | 3.47 | 4.02 | 404 373 402 |
| 205.4 | 4.40 | 4.14 | 6.68 | 431 418 531 |
| 210.4 | 3.96 | 4.47 | 4.11 | 419 445 426 |
| 215.4 | 3.77 | 5.58 | 3.52 | 418 509 404 |
| 220.4 | 4.41 | 6.61 | 4.35 | 463 567 460 |
| 225.4 | 5.23 | 8.04 | 5.61 | 515 639 534 |
| 230.4 | 6.34 | 6.83 | 12.62 | 580 602 819 |
| 235.4 | 8.44 | 7.28 | 1.14 | 684 635 251 |
| 240.4 | 24.87 | 25.47 | 6.88 | 1199 1213 631 |
| 245.4 | 18.28 | 4.60 | -2.49 | 1049 526 – |
| 250.4 | 28.34 | -16.97 | -8.70 | 1333 – – |
| 255.4 | -4.07 | 1.26 | -5.08 | – 287 – |
| 260.4 | 1.68 | -0.54 | -0.79 | 337 – – |
| 265.4 | 151.73 | 223.88 | 57.56 | 3269 3971 2014 |
| 270.4 | -14.01 | -14.39 | 0.71 | – – 228 |
| 275.4 | -0.67 | -1.66 | -7.11 | – – – |
| 280.4 | -10.79 | -4.70 | -0.92 | – – – |
| 285.4 | -7.96 | -1.76 | -3.34 | – – – |
| 290.4 | -0.72 | 0.22 | 15.83 | – 138 1155 |
| 295.4 | -1.63 | -0.15 | -9.02 | – – – |
| 300.4 | -0.30 | 0.26 | -1.72 | – 152 – |
| 305.4 | 0.15 | 0.52 | -0.56 | 119 219 – |
| 310.4 | 0.45 | 0.72 | 0.02 | 209 263 40 |
| 315.4 | 0.68 | 0.88 | 0.38 | 260 295 195 |
| 320.4 | 0.86 | 1.01 | 0.64 | 297 322 257 |
| 325.4 | 1.00 | 1.13 | 0.84 | 326 346 299 |
| 330.4 | 1.13 | 1.23 | 1.00 | 351 366 331 |
| 335.4 | 1.23 | 1.32 | 1.13 | 372 385 357 |
| 340.4 | 1.32 | 1.39 | 1.25 | 392 402 380 |
| 345.4 | 1.40 | 1.46 | 1.34 | 409 418 400 |
| 350.4 | 1.48 | 1.53 | 1.42 | 426 433 418 |
| 355.4 | 1.54 | 1.58 | 1.50 | 441 447 435 |
| 360.4 | 1.60 | 1.64 | 1.56 | 455 461 450 |
| 365.4 | 1.65 | 1.68 | 1.62 | 469 474 465 |
| 370.4 | 1.70 | 1.73 | 1.67 | 482 487 479 |
| 375.4 | 1.74 | 1.77 | 1.72 | 495 499 492 |
| 380.4 | 1.78 | 1.80 | 1.76 | 507 511 505 |
| 385.4 | 1.82 | 1.84 | 1.80 | 519 523 517 |

Where some of the whole tensor's principal values are negative and others positive the crystal is hyperbolic, and guides light on cones. These are the ranges over which the number of negative values stays the same, leaving out those narrower than 3 cm⁻¹:

| From (cm⁻¹) | To (cm⁻¹) | Signs |
| --- | --- | --- |
| 131 | 135 | one principal value negative |
| 137 | 144 | one principal value negative |
| 262 | 265 | one principal value negative |
| 287 | 291 | two negative |
| 296 | 303 | two negative |
| 303 | 310 | one principal value negative |

A flat face binds a surface polariton near where ε rises through −1, and a small sphere resonates where it rises through −2. Taking each axis as if it were isotropic, and leaving out crossings that lie within 1 cm⁻¹ of a mode with strength along that axis:

| Axis | ε = −1 (cm⁻¹) | ε = −2 (cm⁻¹) |
| --- | --- | --- |
| x | 19, 147, 243, 258, 269, 292, 297 | 19, 242, 269, 289 |
| y | 135, 145, 244, 252, 255, 267, 279, 287 | 134, 141, 244, 255, 264 |
| z | 82, 163, 167, 258, 276, 286, 292, 303 | 82, 167, 257, 276, 286, 292, 300 |

With a break of under 0.5 cm⁻¹ taken as none, the widest band in which ε is under −1 is 251.0–257.7 cm⁻¹ along x, 115.4–124.9 cm⁻¹ along y and 294.3–303.0 cm⁻¹ along z. Such a band can end within 1 cm⁻¹ of a mode, and so at a crossing that the table leaves out.

Along y the end at 124.9 cm⁻¹ is only a weak mode's break. With breaks of under 2 cm⁻¹ passed over, as a little damping would close them, the band goes on to 134.6 cm⁻¹.

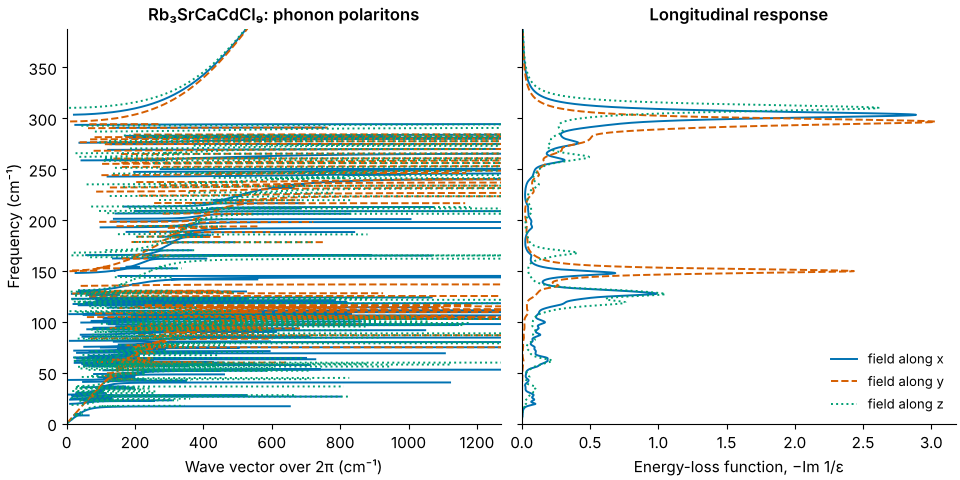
Left: the dispersion of light in ordering F4-294 (P1), without damping, for a field along each Cartesian axis. No wave travels where a curve is missing. Right: the energy-loss function with the assumed widths, which peaks at the longitudinal frequencies.

The widest ranges over which it is hyperbolic without a break, on a grid with steps of 0.06 cm⁻¹, are 296–310, 137–150 and 273–284 cm⁻¹.

## Ordering F4-1518 (P1)

It stands for 21% of the polymorph at 300 K. Its modes are its own, so what follows isn't averaged with other orderings.

The modes are from r²SCAN+rVV10, and the response to a field from r²SCAN, in our DFT code.

Light and a polar vibration of the same frequency mix into a phonon polariton. Its wave vector is k = 2πν√ε(ν), where ε(ν) is ε∞ plus each mode's S/(ν₀² − ν²). The strengths S follow from the Born charges and the modes, and are printed in the log of the infrared spectrum.

With ε∞ of 2.655, 2.668 and 2.656 along x, y and z, and without damping, these give the following. A dash marks a negative permittivity, at which no wave travels. Only the diagonal is used, which is approximate in a crystal of this low symmetry.

| cm⁻¹ | ε xx | ε yy | ε zz | k/2π along x, y, z's fields (cm⁻¹) |
| --- | --- | --- | --- | --- |
| 5.4 | 10.89 | 6.93 | 10.22 | 18 14 17 |
| 10.4 | 12.11 | 7.05 | 10.71 | 36 28 34 |
| 15.4 | 5.18 | 6.70 | 12.72 | 35 40 55 |
| 20.4 | -4.34 | 7.79 | 2.56 | – 57 33 |
| 25.4 | 8.81 | 6.92 | 11.66 | 75 67 87 |
| 30.4 | -44.77 | 5.47 | -13.90 | – 71 – |
| 35.4 | 10.22 | 6.57 | 9.72 | 113 91 110 |
| 40.4 | 8.16 | 7.26 | 0.87 | 115 109 38 |
| 45.4 | 4.67 | 6.00 | 6.46 | 98 111 115 |
| 50.4 | -14.32 | 4.36 | 11.51 | – 105 171 |
| 55.4 | -2.77 | 4.83 | -7.35 | – 122 – |
| 60.4 | -65.24 | 8.12 | -19.57 | – 172 – |
| 65.4 | 3.81 | 7.40 | -3.50 | 128 178 – |
| 70.4 | 12.51 | 10.04 | 8.94 | 249 223 211 |
| 75.4 | -12.40 | 12.52 | 14.01 | – 267 282 |
| 80.4 | -8.42 | 9.69 | -10.62 | – 250 – |
| 85.4 | 1.07 | 7.53 | -31.63 | 88 234 – |
| 90.4 | 21.29 | 15.48 | 61.38 | 417 356 708 |
| 95.4 | 9.22 | 26.22 | 5.20 | 290 489 217 |
| 100.4 | -3.68 | -5.71 | 6.99 | – – 265 |
| 105.4 | 15.45 | -15.06 | -3.93 | 414 – – |
| 110.4 | -4.37 | -24.98 | -4.93 | – – – |
| 115.4 | 4.01 | -15.16 | 3.75 | 231 – 223 |
| 120.4 | -0.55 | 1.73 | -1.79 | – 159 – |
| 125.4 | -1.80 | -3.53 | 0.01 | – – 12 |
| 130.4 | 0.40 | -24.08 | 0.38 | 82 – 80 |
| 135.4 | 2.72 | -3.37 | 3.14 | 223 – 240 |
| 140.4 | 0.08 | -2.35 | 0.04 | 38 – 27 |
| 145.4 | 2.02 | -0.30 | 1.35 | 207 – 169 |
| 150.4 | 1.46 | 0.38 | 1.77 | 182 93 200 |
| 155.4 | 1.74 | 0.99 | 2.22 | 205 155 231 |
| 160.4 | 2.38 | 1.57 | 2.82 | 247 201 269 |
| 165.4 | -0.11 | -11.75 | -18.75 | – – – |
| 170.4 | 0.30 | 1.64 | 2.04 | 93 218 243 |
| 175.4 | 4.17 | 2.22 | 3.46 | 358 262 326 |
| 180.4 | 2.99 | 2.54 | 3.46 | 312 288 335 |
| 185.4 | 3.62 | 2.95 | 5.69 | 353 319 442 |
| 190.4 | 3.28 | 2.85 | 2.54 | 345 322 303 |
| 195.4 | 3.87 | 3.28 | 3.19 | 385 354 349 |
| 200.4 | 4.91 | 3.54 | 1.34 | 444 377 232 |
| 205.4 | 4.38 | 3.90 | 2.64 | 430 406 334 |
| 210.4 | 19.15 | 4.54 | 3.83 | 921 448 412 |
| 215.4 | -1.82 | 4.76 | 4.45 | – 470 454 |
| 220.4 | 1.72 | 5.67 | 2.68 | 289 525 361 |
| 225.4 | 3.92 | 13.28 | 4.85 | 446 821 496 |
| 230.4 | 4.02 | 6.47 | 6.68 | 462 586 596 |
| 235.4 | 5.12 | 26.19 | 6.39 | 533 1205 595 |
| 240.4 | 6.11 | 3.82 | 5.08 | 594 470 542 |
| 245.4 | 8.51 | 17.24 | 15.68 | 716 1019 972 |
| 250.4 | -30.04 | -1168.62 | -648.11 | – – – |
| 255.4 | 0.49 | 0.95 | 7.10 | 179 248 681 |
| 260.4 | -17.03 | 1.56 | -2.45 | – 326 – |
| 265.4 | -13.53 | -3.01 | -0.19 | – – – |
| 270.4 | -5.33 | -13.00 | 5.02 | – – 606 |
| 275.4 | -4.37 | 36.25 | 101.55 | – 1658 2775 |
| 280.4 | -1.46 | -1.86 | 0.05 | – – 66 |
| 285.4 | -2.46 | -0.90 | 0.75 | – – 247 |
| 290.4 | -0.85 | -1.00 | 83.77 | – – 2658 |
| 295.4 | -0.23 | -0.26 | -2.48 | – – – |
| 300.4 | 0.16 | 0.14 | -0.78 | 119 113 – |
| 305.4 | 0.44 | 0.42 | -0.10 | 202 198 – |
| 310.4 | 0.65 | 0.64 | 0.30 | 251 247 171 |
| 315.4 | 0.83 | 0.81 | 0.58 | 287 284 241 |
| 320.4 | 0.98 | 0.95 | 0.79 | 317 313 285 |
| 325.4 | 1.10 | 1.08 | 0.96 | 341 338 318 |
| 330.4 | 1.21 | 1.18 | 1.09 | 363 359 346 |
| 335.4 | 1.30 | 1.28 | 1.21 | 382 379 369 |
| 340.4 | 1.38 | 1.36 | 1.31 | 400 397 389 |
| 345.4 | 1.45 | 1.43 | 1.39 | 417 413 407 |
| 350.4 | 1.52 | 1.50 | 1.47 | 432 429 424 |
| 355.4 | 1.58 | 1.56 | 1.53 | 447 443 440 |
| 360.4 | 1.63 | 1.61 | 1.59 | 460 457 455 |
| 365.4 | 1.68 | 1.66 | 1.65 | 474 471 469 |
| 370.4 | 1.73 | 1.71 | 1.69 | 487 484 482 |
| 375.4 | 1.77 | 1.75 | 1.74 | 499 496 495 |
| 380.4 | 1.80 | 1.79 | 1.78 | 511 508 507 |

Where some of the whole tensor's principal values are negative and others positive the crystal is hyperbolic, and guides light on cones. These are the ranges over which the number of negative values stays the same, leaving out those narrower than 3 cm⁻¹:

| From (cm⁻¹) | To (cm⁻¹) | Signs |
| --- | --- | --- |
| 140 | 147 | one principal value negative |
| 259 | 262 | two negative |
| 284 | 287 | two negative |
| 291 | 297 | all three negative |
| 299 | 306 | one principal value negative |

A flat face binds a surface polariton near where ε rises through −1, and a small sphere resonates where it rises through −2. Taking each axis as if it were isotropic, and leaving out crossings that lie within 1 cm⁻¹ of a mode with strength along that axis:

| Axis | ε = −1 (cm⁻¹) | ε = −2 (cm⁻¹) |
| --- | --- | --- |
| x | 78, 216, 272, 281, 288 | 286 |
| y | 143, 249, 266, 285 | 141, 249, 266, 273, 280 |
| z | 249, 253, 261, 299 | 120, 249, 261, 278, 296 |

With a break of under 0.5 cm⁻¹ taken as none, the widest band in which ε is under −1 is 112.1–120.1 cm⁻¹ along x, 275.5–282.0 cm⁻¹ along y and 290.6–299.3 cm⁻¹ along z. Such a band can end within 1 cm⁻¹ of a mode, and so at a crossing that the table leaves out.

Along x the end at 120.1 cm⁻¹ is only a weak mode's break. With breaks of under 2 cm⁻¹ passed over, as a little damping would close them, the band goes on to 126 cm⁻¹.

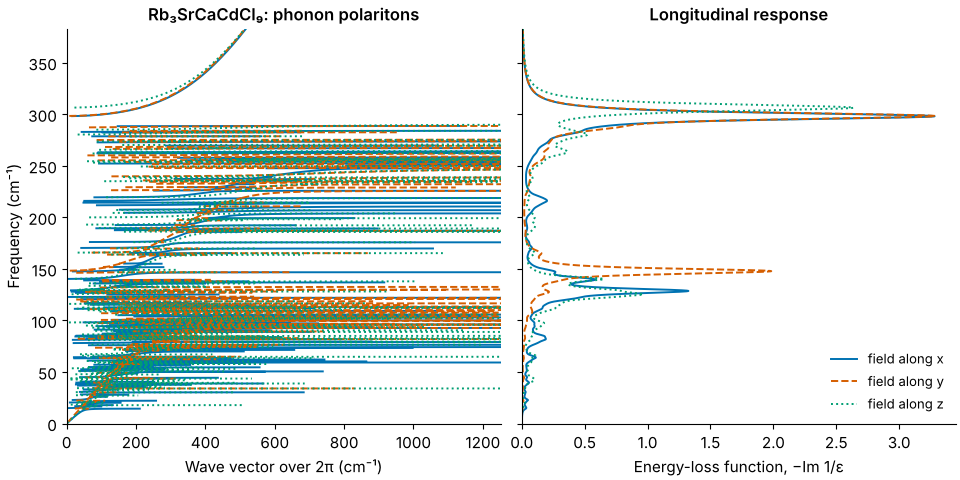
Left: the dispersion of light in ordering F4-1518 (P1), without damping, for a field along each Cartesian axis. No wave travels where a curve is missing. Right: the energy-loss function with the assumed widths, which peaks at the longitudinal frequencies.

The widest ranges over which it is hyperbolic without a break, on a grid with steps of 0.06 cm⁻¹, are 258–271, 280–291 and 297–306 cm⁻¹.

## Ordering F4-916 (P1)

It stands for 17% of the polymorph at 300 K. Its modes are its own, so what follows isn't averaged with other orderings.

The modes are from r²SCAN+rVV10, and the response to a field from r²SCAN, in our DFT code.

Light and a polar vibration of the same frequency mix into a phonon polariton. Its wave vector is k = 2πν√ε(ν), where ε(ν) is ε∞ plus each mode's S/(ν₀² − ν²). The strengths S follow from the Born charges and the modes, and are printed in the log of the infrared spectrum.

With ε∞ of 2.654, 2.665 and 2.649 along x, y and z, and without damping, these give the following. A dash marks a negative permittivity, at which no wave travels. Only the diagonal is used, which is approximate in a crystal of this low symmetry.

| cm⁻¹ | ε xx | ε yy | ε zz | k/2π along x, y, z's fields (cm⁻¹) |
| --- | --- | --- | --- | --- |
| 5.4 | 12.30 | 6.81 | 11.54 | 19 14 18 |
| 10.4 | 14.91 | 6.87 | 12.73 | 40 27 37 |
| 15.4 | 16.97 | 6.88 | 11.90 | 63 40 53 |
| 20.4 | 8.73 | 6.95 | 17.74 | 60 54 86 |
| 25.4 | 9.47 | 6.97 | 12.45 | 78 67 90 |
| 30.4 | 19.36 | 7.24 | 29.88 | 134 82 166 |
| 35.4 | 21.37 | 7.35 | -1.38 | 164 96 – |
| 40.4 | 9.83 | 7.76 | 11.49 | 127 113 137 |
| 45.4 | 46.43 | 7.43 | 12.87 | 309 124 163 |
| 50.4 | 13.69 | 7.48 | 7.08 | 186 138 134 |
| 55.4 | 3.27 | 7.80 | 8.38 | 100 155 160 |
| 60.4 | 7.63 | 8.56 | 7.08 | 167 177 161 |
| 65.4 | 16.37 | 9.31 | 3.85 | 265 200 128 |
| 70.4 | 8.82 | 9.98 | 7.58 | 209 222 194 |
| 75.4 | 17.66 | 14.07 | 20.10 | 317 283 338 |
| 80.4 | 0.26 | 11.76 | -3.21 | 41 276 – |
| 85.4 | 5.82 | 13.70 | 14.56 | 206 316 326 |
| 90.4 | 2.89 | 18.08 | -2.06 | 154 384 – |
| 95.4 | 14.30 | 6.60 | 3.29 | 361 245 173 |
| 100.4 | 22.07 | 231.26 | 1.77 | 472 1527 133 |
| 105.4 | 28.35 | -13.83 | -6.91 | 561 – – |
| 110.4 | -5.69 | 18.25 | -2.57 | – 472 – |
| 115.4 | -19.43 | -29.59 | -0.09 | – – – |
| 120.4 | -6.03 | -20.47 | -206.21 | – – – |
| 125.4 | -0.61 | -4.41 | -0.66 | – – – |
| 130.4 | -0.11 | -7.25 | -0.46 | – – – |
| 135.4 | 0.82 | -1.85 | 1.40 | 122 – 160 |
| 140.4 | 1.38 | -0.75 | 0.45 | 165 – 95 |
| 145.4 | 2.05 | 0.10 | 1.60 | 208 45 184 |
| 150.4 | 2.01 | 0.70 | 2.11 | 213 125 219 |
| 155.4 | 2.58 | 1.18 | 2.81 | 250 169 260 |
| 160.4 | 4.66 | 1.72 | 6.75 | 346 210 417 |
| 165.4 | 2.41 | 2.07 | 1.21 | 257 238 182 |
| 170.4 | -3.87 | 2.66 | 1.58 | – 278 214 |
| 175.4 | 1.23 | 2.11 | 2.46 | 194 255 275 |
| 180.4 | 2.90 | 2.75 | 3.12 | 307 299 319 |
| 185.4 | 3.66 | 2.29 | 3.12 | 355 280 327 |
| 190.4 | 1.55 | 0.91 | 2.80 | 237 182 319 |
| 195.4 | 2.61 | 2.71 | 2.74 | 316 322 323 |
| 200.4 | 4.13 | 3.24 | 6.54 | 407 361 513 |
| 205.4 | 4.35 | 3.59 | 3.66 | 428 389 393 |
| 210.4 | 2.88 | 1.37 | -19.76 | 357 246 – |
| 215.4 | 11.51 | 4.64 | 4.62 | 731 464 463 |
| 220.4 | 0.72 | 5.27 | 5.01 | 187 506 493 |
| 225.4 | 3.59 | 6.30 | 5.12 | 427 566 510 |
| 230.4 | 5.77 | 0.71 | 15.08 | 553 195 895 |
| 235.4 | 102.19 | 53.44 | 7.88 | 2380 1721 661 |
| 240.4 | 1.30 | -29.73 | 7.17 | 274 – 644 |
| 245.4 | 7.83 | 0.93 | 18.61 | 686 237 1059 |
| 250.4 | 8.91 | 3.25 | 5.09 | 748 451 565 |
| 255.4 | -4.45 | 15.96 | 141.59 | – 1020 3039 |
| 260.4 | -0.76 | 4.82 | -7.61 | – 572 – |
| 265.4 | 1.84 | 190.45 | 10.37 | 360 3663 855 |
| 270.4 | 3.34 | 2.26 | -0.53 | 494 406 – |
| 275.4 | 9.46 | -0.16 | 2.26 | 847 – 414 |
| 280.4 | -3.59 | -11.60 | 0.24 | – – 138 |
| 285.4 | 8.18 | 0.77 | 4.48 | 816 251 604 |
| 290.4 | -0.70 | 71.49 | 7.92 | – 2455 817 |
| 295.4 | -1.70 | 26.75 | 5.80 | – 1528 711 |
| 300.4 | -0.79 | -1.51 | -0.50 | – – – |
| 305.4 | -0.16 | -0.42 | 0.06 | – – 74 |
| 310.4 | 0.25 | 0.10 | 0.40 | 155 97 195 |
| 315.4 | 0.54 | 0.43 | 0.64 | 231 206 252 |
| 320.4 | 0.75 | 0.66 | 0.83 | 278 261 292 |
| 325.4 | 0.93 | 0.85 | 0.98 | 313 300 322 |
| 330.4 | 1.07 | 1.00 | 1.11 | 341 331 348 |
| 335.4 | 1.19 | 1.13 | 1.22 | 365 356 370 |
| 340.4 | 1.29 | 1.23 | 1.31 | 386 378 390 |
| 345.4 | 1.38 | 1.33 | 1.39 | 405 398 407 |
| 350.4 | 1.45 | 1.41 | 1.46 | 422 416 424 |
| 355.4 | 1.52 | 1.48 | 1.53 | 438 432 440 |
| 360.4 | 1.58 | 1.54 | 1.59 | 453 447 454 |
| 365.4 | 1.64 | 1.60 | 1.64 | 467 462 468 |
| 370.4 | 1.69 | 1.65 | 1.69 | 481 476 481 |
| 375.4 | 1.73 | 1.70 | 1.73 | 494 489 494 |
| 380.4 | 1.77 | 1.74 | 1.77 | 507 502 506 |
| 385.4 | 1.81 | 1.78 | 1.81 | 519 514 519 |

Where some of the whole tensor's principal values are negative and others positive the crystal is hyperbolic, and guides light on cones. These are the ranges over which the number of negative values stays the same, leaving out those narrower than 3 cm⁻¹:

| From (cm⁻¹) | To (cm⁻¹) | Signs |
| --- | --- | --- |
| 134 | 138 | one principal value negative |
| 140 | 145 | one principal value negative |
| 256 | 259 | two negative |
| 271 | 277 | one principal value negative |
| 287 | 290 | two negative |
| 292 | 296 | two negative |
| 296 | 304 | all three negative |

A flat face binds a surface polariton near where ε rises through −1, and a small sphere resonates where it rises through −2. Taking each axis as if it were isotropic, and leaving out crossings that lie within 1 cm⁻¹ of a mode with strength along that axis:

| Axis | ε = −1 (cm⁻¹) | ε = −2 (cm⁻¹) |
| --- | --- | --- |
| x | 219, 238, 260, 299 | 219, 238 |
| y | 139, 239, 242, 270, 275, 293, 302 | 239, 270, 274, 283, 292, 299 |
| z | 163, 270, 283, 293, 298 | 269, 282, 289, 292, 297 |

With a break of under 0.5 cm⁻¹ taken as none, the widest band in which ε is under −1 is 287.4–299.3 cm⁻¹ along x, 114.9–127.8 cm⁻¹ along y and 255.6–264.4 cm⁻¹ along z. Such a band can end within 1 cm⁻¹ of a mode, and so at a crossing that the table leaves out.

Along y the end at 127.8 cm⁻¹ is only a weak mode's break. With breaks of under 2 cm⁻¹ passed over, as a little damping would close them, the band goes on to 139.4 cm⁻¹.

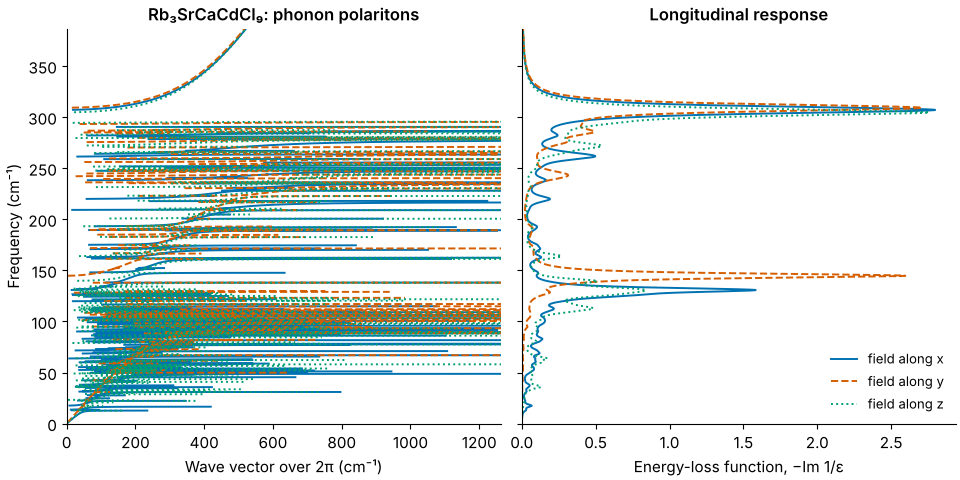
Left: the dispersion of light in ordering F4-916 (P1), without damping, for a field along each Cartesian axis. No wave travels where a curve is missing. Right: the energy-loss function with the assumed widths, which peaks at the longitudinal frequencies.

The widest ranges over which it is hyperbolic without a break, on a grid with steps of 0.06 cm⁻¹, are 254–271, 131–145 and 282–290 cm⁻¹.
